# The search for the structures of Al2ZnW3O13

The nominal charges in Al2ZnW3O13 are Al +3, Zn +2, W +6 and O -2. A search relaxed 28229 starts, in cells of up to 57 atoms, and found 3191 distinct states, numbered from the lowest. These energies come from a learned interatomic potential, not from DFT, and are for static structures at zero pressure. They are in meV per atom above the lowest state. A structure is given by its space group, its conventional cell in Å and degrees, and one atom of each site, with its Wyckoff position and fractional coordinates. Wave vectors and meshes refer to the primitive cell that was calculated, which isn't always the one printed. An atom's neighbours are those within 1.2 times the distance of its nearest, with each distance scaled by the two atoms' covalent radii, and any within the sum of those radii.

## The course of the search

Of the states, 13 lie within 5 meV/atom of the lowest, 37 within 10, 197 within 25, 827 within 50 and 2192 within 100. After the first search, 3 more lineages each began from starts of their own, and then all were merged. Before the merger the first search ended at 0.0 meV/atom, and the others at +0.9, 0.0 and 0.0. No start reached the lowest state directly: it came from changing or reordering another. Within 50 meV/atom of it, starts reached 824 states, 508 of them only once and 63 twice. By the Chao1 estimate about 2012 more in that range were missed.

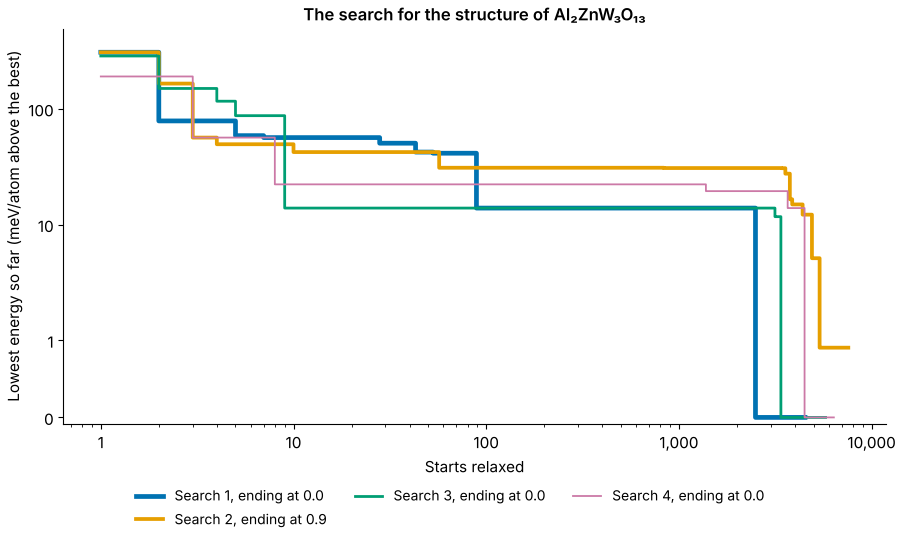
The lowest energy against the number of starts in 4 independent searches, which ended at 0.0, 0.9, 0.0 and 0.0 meV/atom above the lowest state. They were then merged, and 3,960 more starts, not shown, found nothing lower. The energy axis is linear up to 1 meV/atom and logarithmic above.

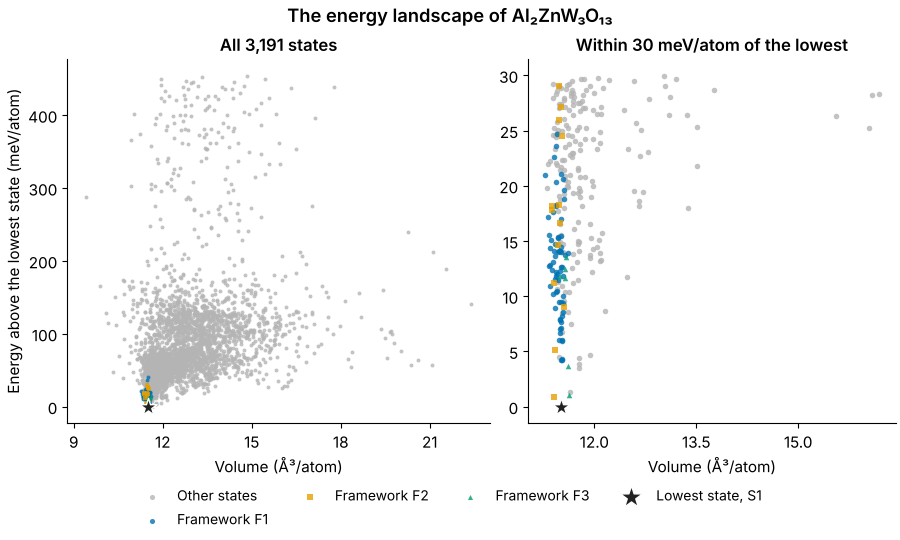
The energy and volume of the 3,191 states that the search relaxed fully, of which 270 lie within 30 meV/atom of the lowest. The lowest, S1, has space group P1 and 11.50 Å³/atom. Only the lower starts were followed to the end, so high states are under-counted. A framework's colour marks any state that loosely matches its geometry, in a cell of any size.

## The low-lying structures

S1, with 19 atoms in the cell that was calculated:
P1; a 4.980, b 4.988, c 9.111, α 79.0, β 89.9, γ 79.8
Al 0.302 0.428 0.729
Al 0.572 0.730 0.424
Zn 0.989 0.043 0.981
W 0.029 0.227 0.311
W 0.831 0.091 0.642
W 0.569 0.580 0.064
O 0.722 0.019 0.449
O 0.809 0.188 0.146
O 0.537 0.047 0.746
O 0.050 0.325 0.498
O 0.266 0.400 0.209
O 0.014 0.250 0.780
O 0.714 0.571 0.278
O 0.551 0.494 0.589
O 0.434 0.455 0.910
O 0.061 0.768 0.684
O 0.355 0.900 0.061
O 0.234 0.886 0.359
O 0.860 0.695 0.984
Al has 4 or 5 O at 1.74–2.02 Å; Zn has 4 O at 1.92–1.95 Å; W has 6 O at 1.74–2.25 Å.
Volume 11.50 Å³/atom. Energy 0.0 meV/atom.
By those neighbours, the Al polyhedra share corners with one another and form isolated groups; no two Zn share an anion; the W polyhedra share corners and edges with one another and form chains. All the bonds between cations and anions together form a three-dimensional network.

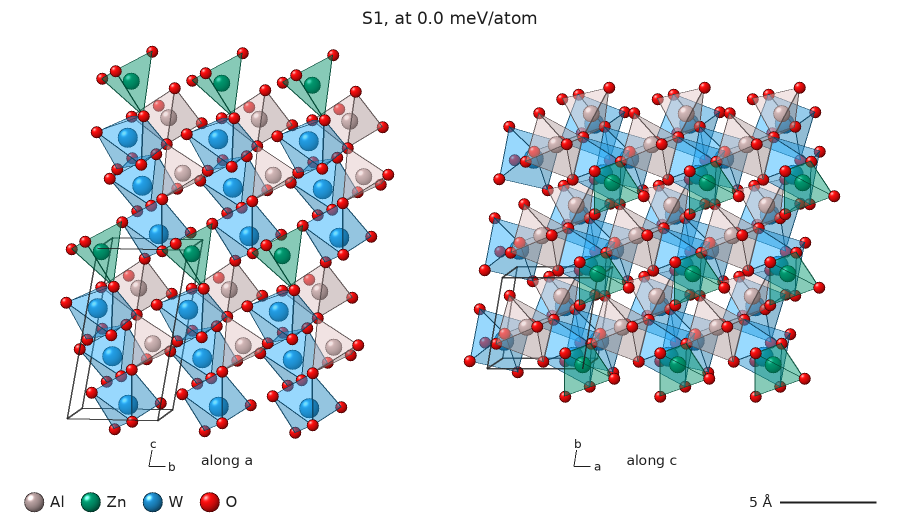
S1, at 0.0 meV/atom, seen along a (left) and along c (right), with its conventional cell outlined. Polyhedra are drawn round Al, Zn and W.

S2, with 38 atoms in the cell that was calculated:
P1; a 7.275, b 7.396, c 9.361, α 81.3, β 81.2, γ 60.9
Al 0.270 0.890 0.014
Al 0.919 0.507 0.511
Al 0.825 0.172 0.017
Al 0.703 0.612 0.013
Zn 0.655 0.251 0.505
Zn 0.186 0.995 0.540
W 0.076 0.289 0.235
W 0.488 0.502 0.770
W 0.579 0.946 0.264
W 0.385 0.469 0.255
W 0.160 0.331 0.782
W 0.973 0.822 0.772
O 0.231 0.696 0.145
O 0.310 0.092 0.880
O 0.770 0.798 0.889
O 0.475 0.678 0.905
O 0.059 0.111 0.122
O 0.764 0.984 0.133
O 0.413 0.342 0.667
O 0.288 0.020 0.348
O 0.551 0.167 0.363
O 0.987 0.616 0.651
O 0.262 0.761 0.677
O 0.137 0.456 0.363
O 0.640 0.398 0.125
O 0.915 0.523 0.134
O 0.505 0.830 0.121
O 0.034 0.955 0.907
O 0.633 0.272 0.884
O 0.909 0.389 0.900
O 0.448 0.554 0.394
O 0.729 0.743 0.392
O 0.864 0.027 0.632
O 0.104 0.252 0.624
O 0.893 0.313 0.403
O 0.686 0.508 0.635
O 0.190 0.537 0.871
O 0.342 0.257 0.151
Al has 6 O at 1.82–2.09 Å; Zn has 3 or 5 O at 1.86–2.21 Å (uncounted ones from 2.28); W has 5 or 6 O at 1.74–2.16 Å, not counting any longer bonds.
Volume 11.40 Å³/atom. Energy +0.9 meV/atom.
By those neighbours, the Al polyhedra share edges with one another and form isolated groups and chains; no two Zn share an anion; the W polyhedra share corners and edges with one another and form isolated groups. All the bonds between cations and anions together form a three-dimensional network.

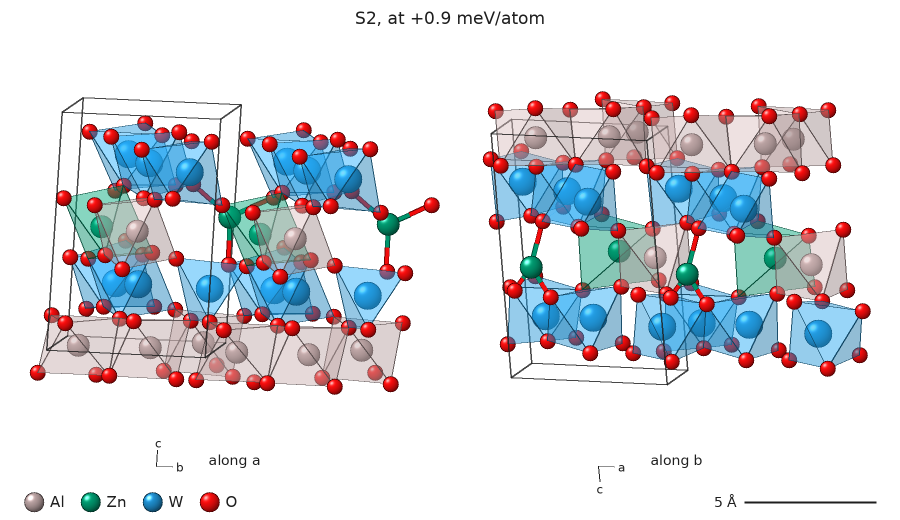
S2, at +0.9 meV/atom, seen along a (left) and along b (right), with its conventional cell outlined. Polyhedra are drawn round Al, Zn and W where four to nine neighbours enclose it.

S3, with 38 atoms in the cell that was calculated:
P1; a 7.309, b 7.365, c 9.848, α 100.3, β 97.6, γ 118.8
Al 0.985 0.240 0.017
Al 0.707 0.800 0.020
Al 0.166 0.977 0.042
Al 0.272 0.663 0.011
Zn 0.763 0.900 0.519
Zn 0.210 0.559 0.513
W 0.984 0.659 0.257
W 0.982 0.784 0.753
W 0.490 0.484 0.250
W 0.659 0.166 0.263
W 0.324 0.310 0.779
W 0.500 0.991 0.786
O 0.796 0.091 0.126
O 0.170 0.376 0.906
O 0.754 0.205 0.890
O 0.064 0.704 0.914
O 0.949 0.819 0.138
O 0.226 0.245 0.132
O 0.014 0.013 0.679
O 0.790 0.707 0.360
O 0.517 0.290 0.350
O 0.435 0.155 0.682
O 0.170 0.738 0.668
O 0.940 0.433 0.358
O 0.379 0.949 0.136
O 0.082 0.524 0.122
O 0.509 0.661 0.125
O 0.469 0.807 0.908
O 0.915 0.948 0.924
O 0.578 0.526 0.887
O 0.696 0.043 0.390
O 0.394 0.581 0.382
O 0.563 0.864 0.644
O 0.257 0.400 0.638
O 0.218 0.842 0.384
O 0.737 0.581 0.647
O 0.304 0.076 0.891
O 0.671 0.392 0.152
Al has 6 O at 1.82–1.97 Å; Zn has 4 O at 1.94–2.02 Å; W has 5 or 6 O at 1.70–2.19 Å, not counting any longer bonds.
Volume 11.63 Å³/atom. Energy +1.1 meV/atom.
By those neighbours, the Al polyhedra share edges with one another and form sheets; no two Zn share an anion; the W polyhedra share corners and edges with one another and form isolated groups. All the bonds between cations and anions together form a three-dimensional network.

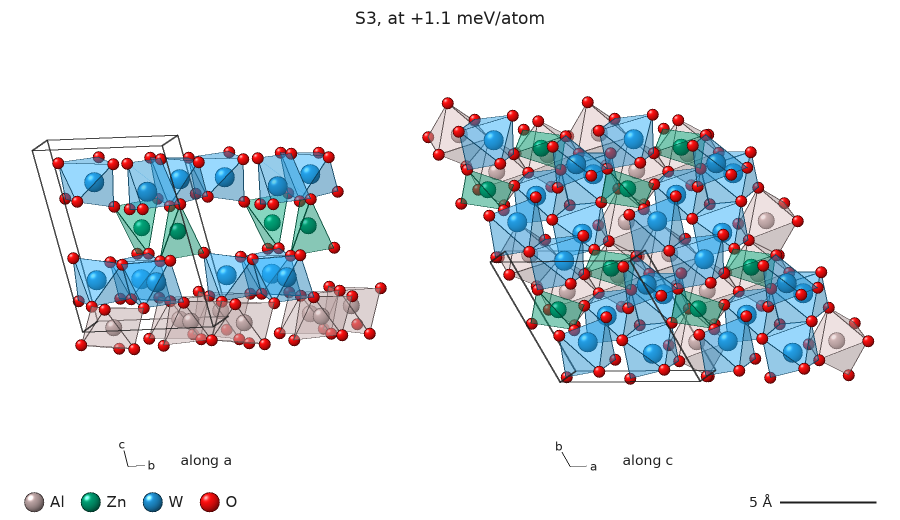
S3, at +1.1 meV/atom, seen along a (left) and along c (right), with its conventional cell outlined. Polyhedra are drawn round Al, Zn and W.

S4, with 38 atoms in the cell that was calculated:
P1; a 7.300, b 7.377, c 9.602, α 80.2, β 79.8, γ 60.9
Al 0.993 0.750 0.042
Al 0.276 0.919 0.015
Al 0.822 0.198 0.018
Al 0.708 0.628 0.013
Zn 0.620 0.287 0.515
Zn 0.897 0.550 0.517
W 0.065 0.292 0.252
W 0.476 0.528 0.787
W 0.548 0.978 0.263
W 0.380 0.478 0.253
W 0.154 0.345 0.783
W 0.981 0.854 0.749
O 0.210 0.713 0.134
O 0.311 0.116 0.888
O 0.801 0.811 0.912
O 0.479 0.705 0.907
O 0.056 0.133 0.124
O 0.775 0.989 0.135
O 0.389 0.383 0.677
O 0.267 0.051 0.349
O 0.542 0.194 0.360
O 0.976 0.648 0.667
O 0.248 0.800 0.685
O 0.127 0.471 0.355
O 0.633 0.423 0.126
O 0.922 0.553 0.133
O 0.499 0.847 0.124
O 0.035 0.965 0.923
O 0.622 0.294 0.893
O 0.900 0.406 0.908
O 0.423 0.577 0.388
O 0.692 0.777 0.385
O 0.821 0.069 0.642
O 0.102 0.260 0.644
O 0.855 0.325 0.385
O 0.663 0.523 0.642
O 0.184 0.566 0.888
O 0.347 0.273 0.153
Al has 6 O at 1.81–2.02 Å; Zn has 5 O at 1.97–2.23 Å; W has 6 O at 1.73–2.27 Å.
Volume 11.64 Å³/atom. Energy +1.3 meV/atom.
By those neighbours, the Al polyhedra share edges with one another and form sheets; no two Zn share an anion; the W polyhedra share edges with one another and form isolated groups. All the bonds between cations and anions together form a three-dimensional network.

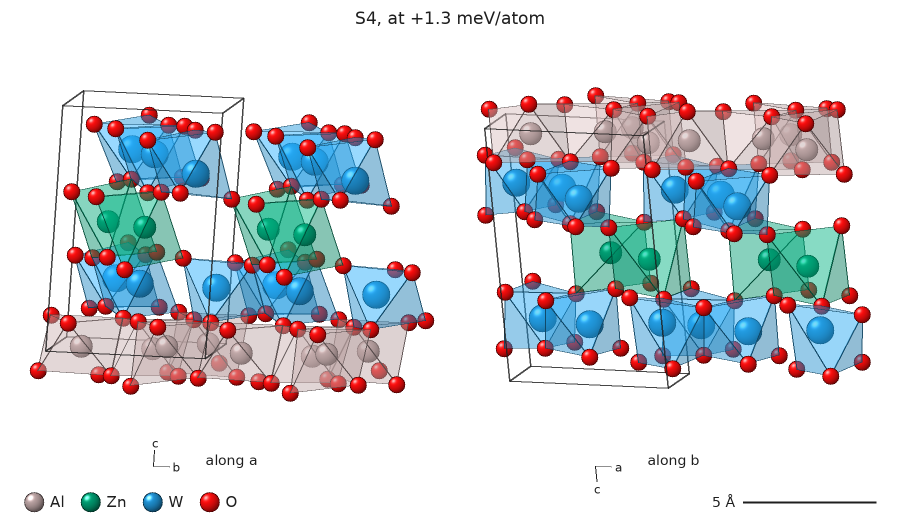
S4, at +1.3 meV/atom, seen along a (left) and along b (right), with its conventional cell outlined. Polyhedra are drawn round Al, Zn and W.

S5, with 38 atoms in the cell that was calculated:
P-1; a 7.584, b 7.642, c 8.753, α 73.2, β 68.4, γ 76.7
Al 2i 0.580 0.620 0.058
Al 2i 0.066 0.619 0.058
Zn 2i 0.229 0.594 0.678
W 2i 0.732 0.590 0.681
W 2i 0.172 0.014 0.709
W 2i 0.327 0.975 0.302
O 2i 0.945 0.807 0.184
O 2i 0.085 0.985 0.316
O 2i 0.474 0.564 0.740
O 2i 0.202 0.540 0.468
O 2i 0.669 0.429 0.924
O 2i 0.552 0.189 0.821
O 2i 0.412 0.018 0.686
O 2i 0.232 0.177 0.463
O 2i 0.126 0.805 0.867
O 2i 0.951 0.553 0.742
O 2i 0.171 0.432 0.928
O 2i 0.370 0.206 0.151
O 2i 0.724 0.155 0.468
Al has 6 O at 1.84–2.02 Å; Zn has 5 O at 2.00–2.12 Å; W has 6 O at 1.73–2.26 Å.
Volume 11.77 Å³/atom. Energy +3.5 meV/atom.
By those neighbours, the Al polyhedra share corners and edges with one another and form chains; no two Zn share an anion; the W polyhedra share corners and edges with one another and form chains. All the bonds between cations and anions together form a three-dimensional network.

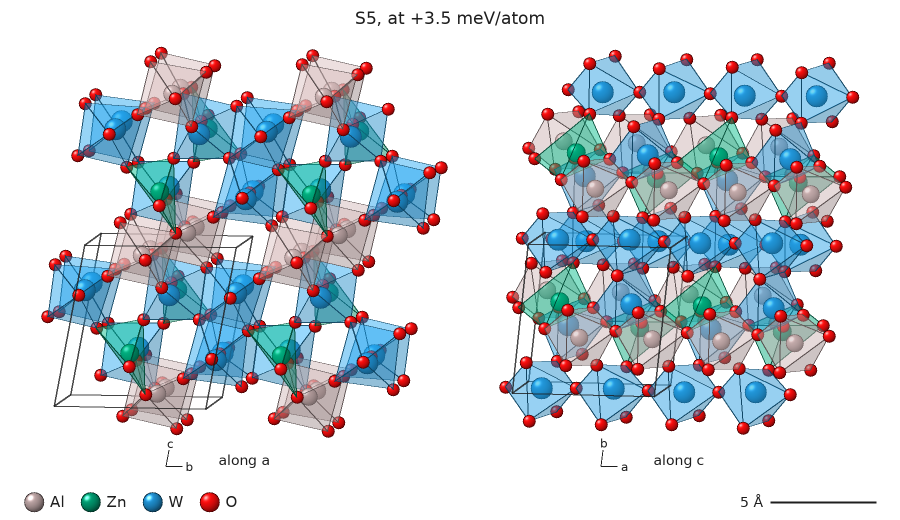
S5, at +3.5 meV/atom, seen along a (left) and along c (right), with its conventional cell outlined. Polyhedra are drawn round Al, Zn and W.

S6, with 38 atoms in the cell that was calculated:
P1; a 7.341, b 7.406, c 9.673, α 99.1, β 99.0, γ 118.1
Al 0.992 0.241 0.012
Al 0.229 0.605 0.515
Al 0.183 0.987 0.046
Al 0.277 0.664 0.013
Zn 0.740 0.880 0.524
Zn 0.715 0.792 0.023
W 0.981 0.649 0.257
W 0.981 0.795 0.754
W 0.494 0.480 0.261
W 0.681 0.166 0.265
W 0.309 0.313 0.761
W 0.489 0.995 0.784
O 0.816 0.114 0.131
O 0.169 0.382 0.899
O 0.752 0.195 0.875
O 0.069 0.713 0.918
O 0.997 0.844 0.160
O 0.239 0.249 0.132
O 0.008 0.021 0.675
O 0.792 0.700 0.365
O 0.532 0.288 0.353
O 0.413 0.151 0.668
O 0.152 0.734 0.659
O 0.955 0.427 0.376
O 0.398 0.956 0.138
O 0.080 0.521 0.121
O 0.498 0.648 0.132
O 0.454 0.811 0.900
O 0.936 0.962 0.924
O 0.561 0.511 0.870
O 0.701 0.028 0.389
O 0.382 0.556 0.391
O 0.515 0.840 0.627
O 0.243 0.420 0.621
O 0.216 0.794 0.402
O 0.730 0.604 0.650
O 0.309 0.079 0.886
O 0.690 0.402 0.157
Al has 6 O at 1.80–1.99 Å; Zn has 4 or 6 O at 1.91–2.17 Å; W has 5 or 6 O at 1.71–2.27 Å (uncounted ones from 2.29).
Volume 11.62 Å³/atom. Energy +3.7 meV/atom.
By those neighbours, the Al polyhedra share edges with one another and form isolated groups and chains; no two Zn share an anion; the W polyhedra share corners and edges with one another and form isolated groups. All the bonds between cations and anions together form a three-dimensional network.

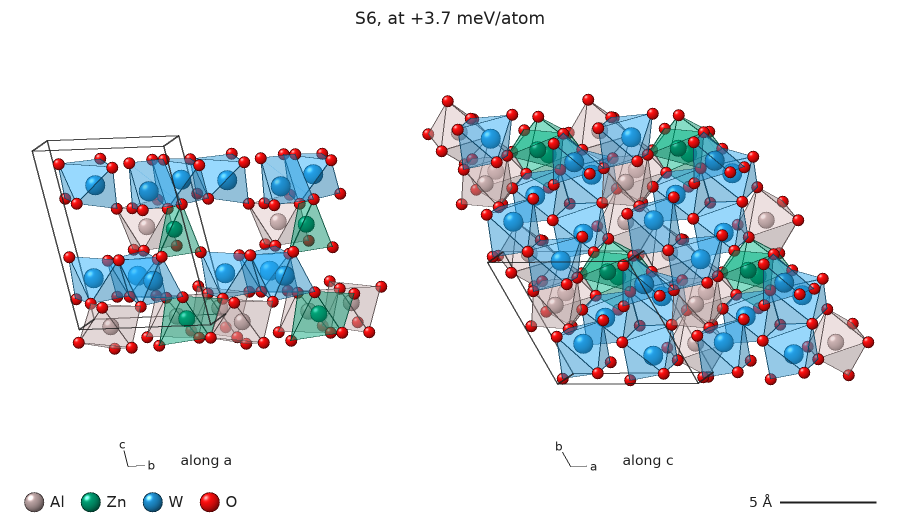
S6, at +3.7 meV/atom, seen along a (left) and along c (right), with its conventional cell outlined. Polyhedra are drawn round Al, Zn and W.

S7, with 38 atoms in the cell that was calculated:
P-1; a 7.578, b 7.644, c 8.746, α 73.2, β 68.6, γ 77.1
Al 2i 0.581 0.119 0.558
Al 2i 0.067 0.119 0.558
Zn 2i 0.232 0.094 0.177
W 2i 0.734 0.089 0.181
W 2i 0.125 0.514 0.207
W 2i 0.375 0.474 0.803
O 2i 0.951 0.307 0.684
O 2i 0.096 0.488 0.820
O 2i 0.475 0.064 0.239
O 2i 0.200 0.044 0.966
O 2i 0.668 0.928 0.425
O 2i 0.544 0.690 0.322
O 2i 0.400 0.517 0.183
O 2i 0.234 0.680 0.965
O 2i 0.121 0.306 0.366
O 2i 0.952 0.053 0.241
O 2i 0.171 0.932 0.428
O 2i 0.371 0.707 0.651
O 2i 0.725 0.654 0.969
Al has 6 O at 1.84–2.02 Å; Zn has 5 O at 2.00–2.12 Å; W has 6 O at 1.73–2.27 Å.
Volume 11.78 Å³/atom. Energy +3.9 meV/atom.
By those neighbours, the Al polyhedra share corners and edges with one another and form chains; no two Zn share an anion; the W polyhedra share corners and edges with one another and form chains. All the bonds between cations and anions together form a three-dimensional network.

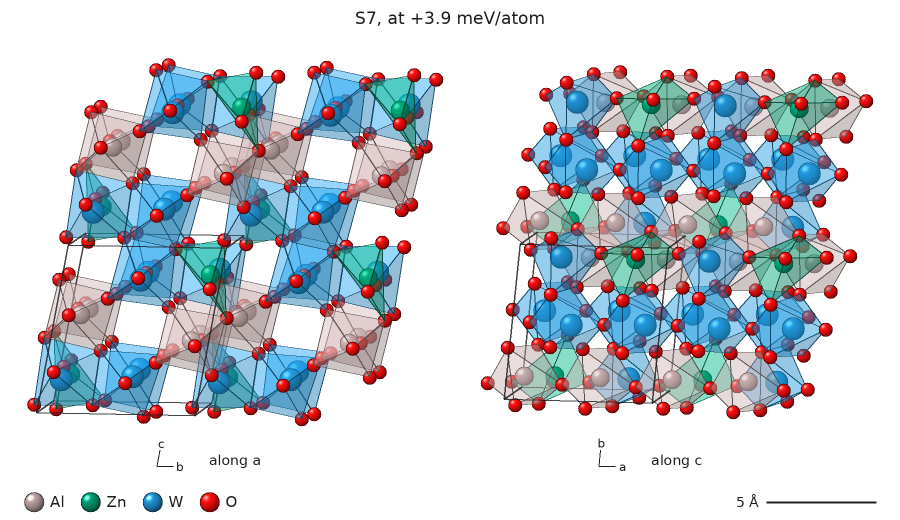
S7, at +3.9 meV/atom, seen along a (left) and along c (right), with its conventional cell outlined. Polyhedra are drawn round Al, Zn and W.

S8, with 57 atoms in the cell that was calculated:
P1; a 7.637, b 10.294, c 10.376, α 119.6, β 105.1, γ 96.2
Al 0.624 0.805 0.529
Al 0.825 0.915 0.338
Al 0.962 0.474 0.196
Al 0.012 0.011 0.001
Al 0.156 0.578 0.002
Al 0.482 0.243 0.661
Zn 0.689 0.358 0.340
Zn 0.293 0.142 0.865
Zn 0.356 0.691 0.675
W 0.271 0.957 0.271
W 0.558 0.550 0.194
W 0.604 0.981 0.051
W 0.601 0.625 0.942
W 0.878 0.207 0.852
W 0.927 0.648 0.713
W 0.935 0.296 0.611
W 0.215 0.875 0.516
W 0.263 0.316 0.375
O 0.409 0.621 0.068
O 0.453 0.743 0.891
O 0.463 0.601 0.346
O 0.406 0.917 0.413
O 0.431 0.971 0.182
O 0.428 0.822 0.604
O 0.718 0.856 0.138
O 0.716 0.791 0.380
O 0.750 0.707 0.618
O 0.751 0.011 0.694
O 0.739 0.162 0.225
O 0.792 0.100 0.459
O 0.080 0.624 0.609
O 0.735 0.283 0.729
O 0.781 0.415 0.560
O 0.775 0.262 0.998
O 0.738 0.589 0.093
O 0.761 0.637 0.851
O 0.771 0.493 0.276
O 0.050 0.527 0.805
O 0.042 0.447 0.037
O 0.081 0.371 0.278
O 0.100 0.676 0.351
O 0.062 0.835 0.891
O 0.123 0.763 0.119
O 0.415 0.291 0.270
O 0.075 0.950 0.391
O 0.114 0.074 0.204
O 0.093 0.903 0.642
O 0.064 0.255 0.760
O 0.092 0.307 0.518
O 0.073 0.140 0.944
O 0.374 0.189 0.462
O 0.367 0.106 0.685
O 0.423 0.023 0.946
O 0.426 0.358 0.048
O 0.400 0.493 0.553
O 0.456 0.429 0.791
O 0.765 0.957 0.946
Al has 4 or 5 O at 1.74–2.10 Å; Zn has 4 or 5 O at 1.91–2.34 Å; W has 6 O at 1.73–2.24 Å.
Volume 11.52 Å³/atom. Energy +4.2 meV/atom.
By those neighbours, the Al polyhedra share corners with one another and form isolated groups; no two Zn share an anion; the W polyhedra share corners and edges with one another and form chains. All the bonds between cations and anions together form a three-dimensional network.

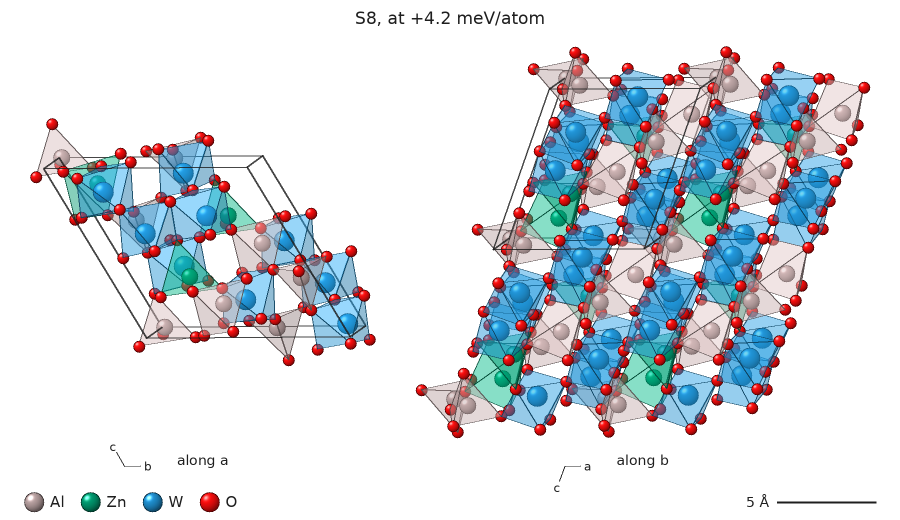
S8, at +4.2 meV/atom, seen along a (left) and along b (right), with its conventional cell outlined. Polyhedra are drawn round Al, Zn and W.

S9, with 57 atoms in the cell that was calculated:
P1; a 4.989, b 10.384, c 13.122, α 101.7, β 96.9, γ 95.0
Al 0.235 0.388 0.663
Al 0.318 0.327 0.338
Al 0.934 0.092 0.669
Al 0.614 0.754 0.333
Al 0.567 0.721 0.991
Al 0.273 0.427 0.000
Zn 0.902 0.051 0.330
Zn 0.961 0.992 0.007
Zn 0.638 0.664 0.677
W 0.655 0.201 0.883
W 0.418 0.162 0.515
W 0.213 0.856 0.788
W 0.328 0.869 0.550
W 0.099 0.818 0.176
W 0.881 0.522 0.457
W 0.997 0.528 0.215
W 0.754 0.491 0.843
W 0.548 0.187 0.120
O 0.584 0.059 0.612
O 0.494 0.831 0.679
O 0.532 0.326 0.586
O 0.491 0.320 0.813
O 0.438 0.054 0.837
O 0.487 0.525 0.737
O 0.094 0.947 0.665
O 0.118 0.212 0.621
O 0.096 0.463 0.554
O 0.988 0.442 0.754
O 0.964 0.924 0.859
O 0.916 0.165 0.802
O 0.665 0.374 0.389
O 0.266 0.714 0.273
O 0.159 0.474 0.347
O 0.256 0.974 0.238
O 0.163 0.990 0.481
O 0.116 0.718 0.505
O 0.182 0.209 0.403
O 0.780 0.610 0.335
O 0.818 0.859 0.280
O 0.783 0.131 0.207
O 0.660 0.121 0.433
O 0.640 0.595 0.528
O 0.582 0.832 0.465
O 0.349 0.040 0.053
O 0.922 0.394 0.942
O 0.822 0.162 0.011
O 0.865 0.657 0.907
O 0.831 0.638 0.142
O 0.776 0.382 0.171
O 0.829 0.851 0.070
O 0.428 0.281 0.999
O 0.464 0.544 0.951
O 0.437 0.800 0.885
O 0.319 0.761 0.082
O 0.315 0.258 0.205
O 0.259 0.488 0.135
O 0.029 0.705 0.718
Al has 4 or 5 O at 1.73–2.03 Å; Zn has 4 O at 1.92–2.05 Å; W has 6 O at 1.73–2.24 Å.
Volume 11.51 Å³/atom. Energy +4.2 meV/atom.
By those neighbours, the Al polyhedra share corners with one another and form isolated groups; no two Zn share an anion; the W polyhedra share corners and edges with one another and form chains. All the bonds between cations and anions together form a three-dimensional network.

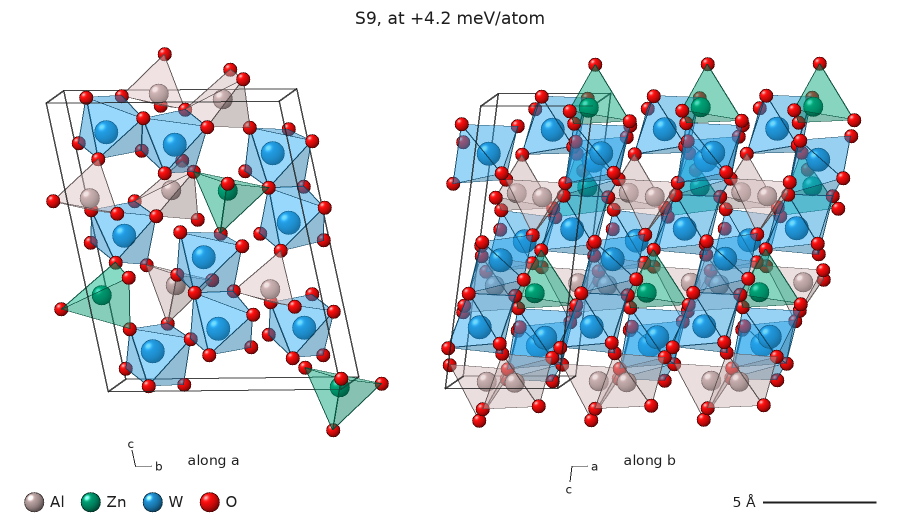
S9, at +4.2 meV/atom, seen along a (left) and along b (right), with its conventional cell outlined. Polyhedra are drawn round Al, Zn and W.

S10, with 57 atoms in the cell that was calculated:
P1; a 4.991, b 10.303, c 13.528, α 103.4, β 90.4, γ 103.5
Al 0.007 0.579 0.854
Al 0.015 0.995 0.003
Al 0.212 0.475 0.049
Al 0.533 0.809 0.388
Al 0.679 0.249 0.523
Al 0.862 0.138 0.716
Zn 0.344 0.914 0.190
Zn 0.377 0.323 0.338
Zn 0.684 0.645 0.664
W 0.448 0.220 0.907
W 0.801 0.703 0.053
W 0.816 0.240 0.170
W 0.786 0.561 0.237
W 0.121 0.038 0.396
W 0.138 0.566 0.501
W 0.107 0.887 0.576
W 0.457 0.369 0.726
W 0.476 0.894 0.832
O 0.569 0.538 0.089
O 0.569 0.375 0.222
O 0.717 0.662 0.920
O 0.674 0.351 0.851
O 0.638 0.237 0.018
O 0.771 0.520 0.739
O 0.007 0.430 0.146
O 0.080 0.577 0.984
O 0.210 0.749 0.842
O 0.238 0.472 0.789
O 0.044 0.151 0.093
O 0.203 0.317 0.958
O 0.668 0.944 0.954
O 0.889 0.875 0.432
O 0.884 0.698 0.554
O 0.998 0.009 0.271
O 0.013 0.691 0.178
O 0.970 0.571 0.350
O 0.089 0.869 0.059
O 0.328 0.760 0.485
O 0.383 0.914 0.334
O 0.533 0.104 0.175
O 0.571 0.799 0.108
O 0.387 0.497 0.431
O 0.548 0.661 0.290
O 0.988 0.277 0.290
O 0.221 0.204 0.759
O 0.222 0.032 0.902
O 0.379 0.339 0.595
O 0.335 0.022 0.529
O 0.282 0.893 0.692
O 0.437 0.191 0.411
O 0.649 0.089 0.813
O 0.730 0.243 0.655
O 0.863 0.417 0.505
O 0.912 0.144 0.466
O 0.716 0.819 0.763
O 0.858 0.980 0.630
O 0.294 0.604 0.625
Al has 4 or 5 O at 1.74–2.07 Å; Zn has 4 or 5 O at 1.92–2.34 Å; W has 6 O at 1.73–2.24 Å.
Volume 11.52 Å³/atom. Energy +4.3 meV/atom.
By those neighbours, the Al polyhedra share corners with one another and form isolated groups; no two Zn share an anion; the W polyhedra share corners and edges with one another and form chains. All the bonds between cations and anions together form a three-dimensional network.

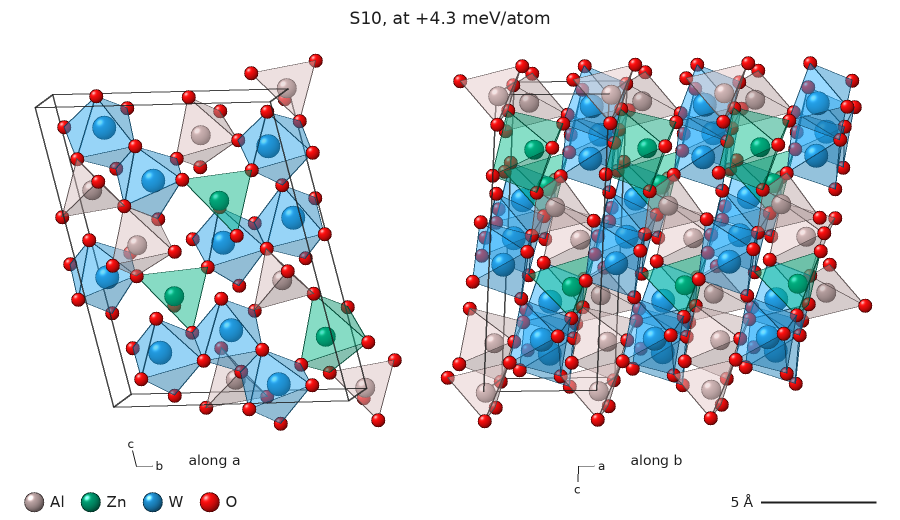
S10, at +4.3 meV/atom, seen along a (left) and along b (right), with its conventional cell outlined. Polyhedra are drawn round Al, Zn and W.

S11, with 38 atoms in the cell that was calculated:
P1; a 7.569, b 7.646, c 8.755, α 73.2, β 68.6, γ 76.9
Al 0.050 0.621 0.518
Al 0.889 0.382 0.402
Al 0.536 0.619 0.518
Al 0.403 0.382 0.402
Zn 0.698 0.597 0.138
Zn 0.237 0.408 0.783
W 0.202 0.593 0.141
W 0.735 0.413 0.780
W 0.639 0.015 0.170
W 0.843 0.976 0.763
W 0.141 0.027 0.158
W 0.344 0.987 0.753
O 0.421 0.807 0.645
O 0.564 0.992 0.780
O 0.944 0.567 0.200
O 0.995 0.439 0.720
O 0.668 0.548 0.925
O 0.138 0.430 0.384
O 0.801 0.573 0.536
O 0.526 0.193 0.278
O 0.019 0.191 0.281
O 0.881 0.016 0.148
O 0.707 0.182 0.925
O 0.593 0.806 0.327
O 0.241 0.824 0.997
O 0.924 0.812 0.638
O 0.069 0.980 0.780
O 0.422 0.552 0.201
O 0.518 0.446 0.719
O 0.266 0.464 0.991
O 0.641 0.433 0.389
O 0.299 0.569 0.532
O 0.843 0.207 0.611
O 0.345 0.195 0.594
O 0.383 0.020 0.144
O 0.193 0.156 0.929
O 0.101 0.795 0.309
O 0.744 0.848 0.991
Al has 6 O at 1.84–2.01 Å; Zn has 5 O at 2.00–2.13 Å; W has 5 or 6 O at 1.73–2.25 Å (uncounted ones from 2.28).
Volume 11.77 Å³/atom. Energy +4.4 meV/atom.
By those neighbours, the Al polyhedra share corners and edges with one another and form chains; no two Zn share an anion; the W polyhedra share corners and edges with one another and form chains. All the bonds between cations and anions together form a three-dimensional network.

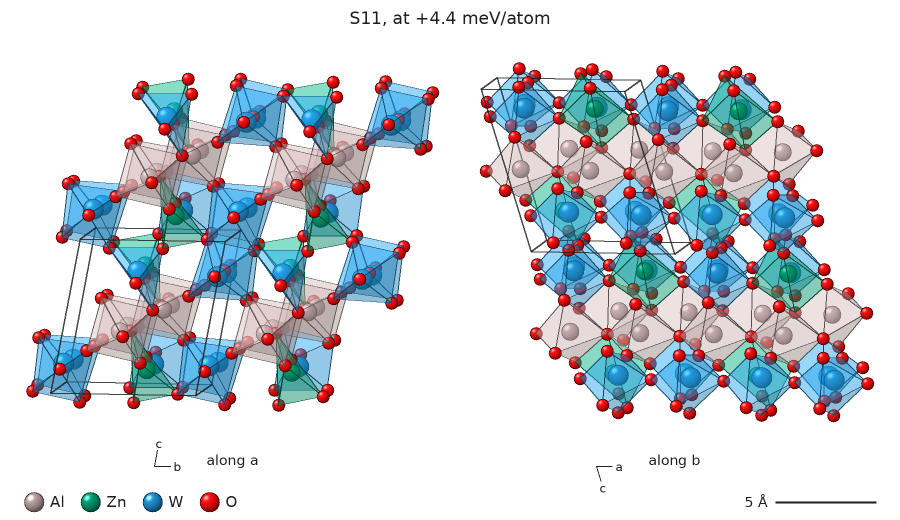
S11, at +4.4 meV/atom, seen along a (left) and along b (right), with its conventional cell outlined. Polyhedra are drawn round Al, Zn and W.

S12, with 38 atoms in the cell that was calculated:
P1; a 7.277, b 7.366, c 9.806, α 104.2, β 93.2, γ 118.9
Al 0.898 0.736 0.012
Al 0.060 0.456 0.989
Al 0.186 0.165 0.019
Al 0.616 0.290 0.009
Zn 0.718 0.505 0.508
Zn 0.062 0.940 0.511
W 0.402 0.015 0.246
W 0.403 0.448 0.772
W 0.086 0.523 0.282
W 0.574 0.692 0.250
W 0.235 0.770 0.768
W 0.724 0.938 0.771
O 0.750 0.809 0.140
O 0.060 0.642 0.896
O 0.779 0.207 0.891
O 0.632 0.484 0.902
O 0.160 0.975 0.126
O 0.046 0.294 0.119
O 0.193 0.491 0.676
O 0.167 0.821 0.352
O 0.326 0.550 0.364
O 0.466 0.896 0.672
O 0.615 0.618 0.672
O 0.585 0.951 0.350
O 0.458 0.399 0.126
O 0.583 0.129 0.136
O 0.892 0.529 0.106
O 0.917 0.926 0.909
O 0.208 0.343 0.897
O 0.342 0.060 0.902
O 0.755 0.704 0.390
O 0.903 0.416 0.389
O 0.882 0.015 0.646
O 0.036 0.744 0.638
O 0.457 0.243 0.390
O 0.319 0.199 0.641
O 0.488 0.765 0.878
O 0.303 0.684 0.141
Al has 6 O at 1.81–1.97 Å; Zn has 5 O at 1.95–2.17 Å; W has 6 O at 1.74–2.25 Å.
Volume 11.49 Å³/atom. Energy +4.4 meV/atom.
By those neighbours, the Al polyhedra share edges with one another and form sheets; the Zn polyhedra share edges with one another and form isolated groups; the W polyhedra share edges with one another and form isolated groups. All the bonds between cations and anions together form a three-dimensional network.

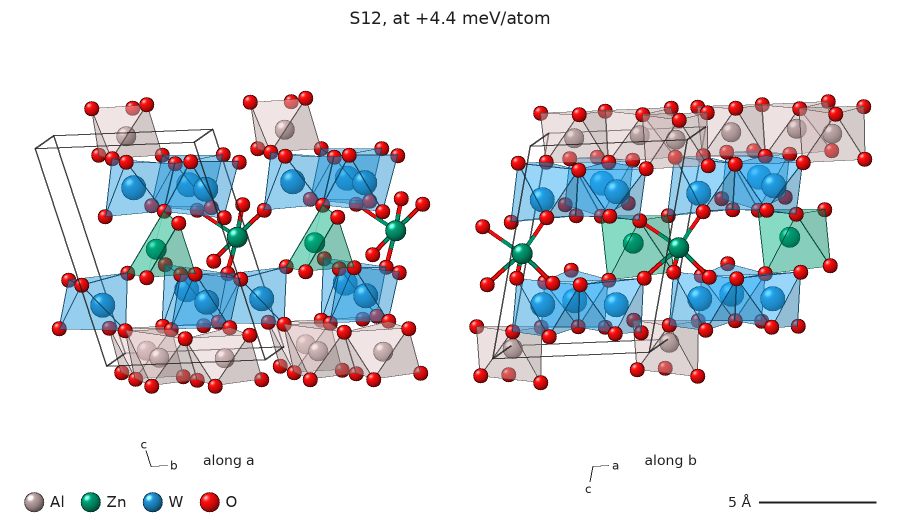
S12, at +4.4 meV/atom, seen along a (left) and along b (right), with its conventional cell outlined. Polyhedra are drawn round Al, Zn and W where four to nine neighbours enclose it.

S13, with 19 atoms in the cell that was calculated:
P1; a 5.137, b 5.139, c 8.777, α 99.7, β 94.7, γ 94.4
Al 0.598 0.267 0.696
Al 0.757 0.948 0.330
Zn 0.939 0.101 0.015
W 0.970 0.848 0.638
W 0.413 0.652 0.048
W 0.301 0.423 0.359
O 0.894 0.546 0.706
O 0.293 0.000 0.683
O 0.725 0.049 0.535
O 0.554 0.239 0.286
O 0.497 0.444 0.881
O 0.445 0.737 0.288
O 0.749 0.836 0.114
O 0.153 0.427 0.111
O 0.811 0.067 0.801
O 0.979 0.705 0.423
O 0.045 0.165 0.327
O 0.404 0.453 0.560
O 0.248 0.894 0.980
Al has 6 O at 1.79–1.99 Å; Zn has 4 O at 1.91–1.99 Å; W has 5 O at 1.72–2.25 Å (uncounted ones from 2.33).
Volume 11.93 Å³/atom. Energy +4.7 meV/atom.
By those neighbours, the Al polyhedra share corners with one another and form isolated groups; no two Zn share an anion; the W polyhedra share edges with one another and form isolated groups. All the bonds between cations and anions together form a three-dimensional network.

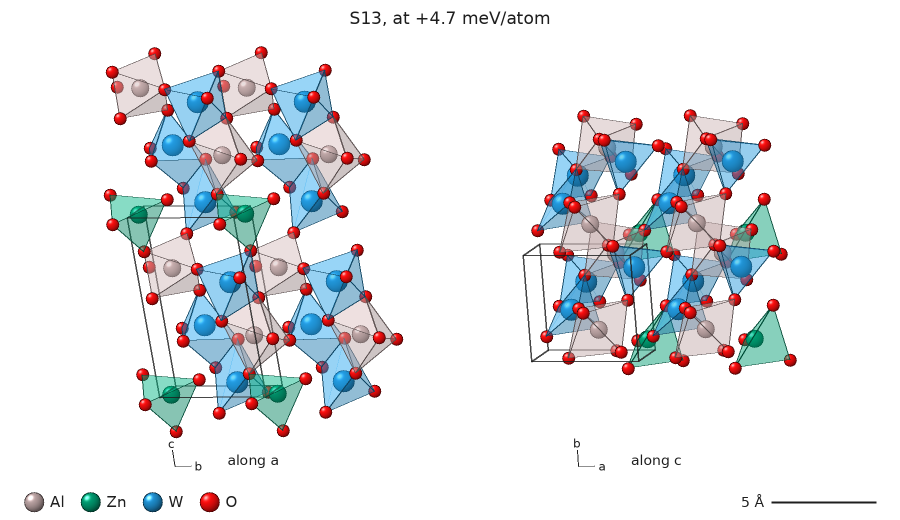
S13, at +4.7 meV/atom, seen along a (left) and along c (right), with its conventional cell outlined. Polyhedra are drawn round Al, Zn and W.

S14, with 38 atoms in the cell that was calculated:
P1; a 7.247, b 7.383, c 9.402, α 81.7, β 81.4, γ 61.1
Al 0.267 0.909 0.003
Al 0.910 0.519 0.507
Al 0.829 0.191 0.004
Al 0.705 0.629 0.002
Zn 0.648 0.264 0.502
Zn 0.306 0.831 0.478
W 0.064 0.306 0.234
W 0.478 0.512 0.770
W 0.577 0.967 0.250
W 0.380 0.480 0.239
W 0.154 0.340 0.768
W 0.967 0.842 0.762
O 0.226 0.711 0.137
O 0.305 0.107 0.871
O 0.768 0.812 0.882
O 0.471 0.690 0.899
O 0.057 0.125 0.116
O 0.766 0.002 0.123
O 0.404 0.356 0.658
O 0.284 0.041 0.339
O 0.551 0.187 0.352
O 0.980 0.633 0.641
O 0.256 0.778 0.671
O 0.129 0.472 0.356
O 0.633 0.415 0.117
O 0.911 0.536 0.128
O 0.502 0.846 0.112
O 0.032 0.971 0.900
O 0.625 0.282 0.879
O 0.901 0.402 0.894
O 0.433 0.572 0.387
O 0.714 0.763 0.383
O 0.838 0.044 0.633
O 0.088 0.267 0.618
O 0.875 0.337 0.393
O 0.669 0.524 0.627
O 0.187 0.551 0.861
O 0.339 0.275 0.146
Al has 6 O at 1.82–2.02 Å; Zn has 3 or 5 O at 1.82–2.27 Å; W has 6 O at 1.75–2.28 Å.
Volume 11.43 Å³/atom. Energy +5.1 meV/atom.
By those neighbours, the Al polyhedra share edges with one another and form isolated groups and chains; the Zn polyhedra share corners with one another and form isolated groups; the W polyhedra share edges with one another and form isolated groups. All the bonds between cations and anions together form a three-dimensional network.

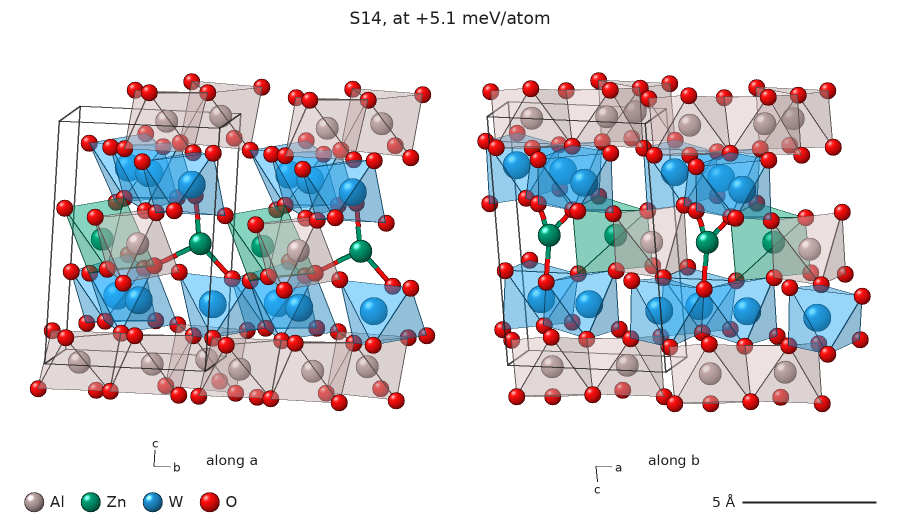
S14, at +5.1 meV/atom, seen along a (left) and along b (right), with its conventional cell outlined. Polyhedra are drawn round Al, Zn and W where four to nine neighbours enclose it.

S15, with 57 atoms in the cell that was calculated:
P1; a 4.994, b 9.079, c 14.979, α 78.9, β 80.5, γ 89.8
Al 0.903 0.724 0.812
Al 0.519 0.418 0.913
Al 0.670 0.992 0.346
Al 0.848 0.424 0.576
Al 0.557 0.719 0.146
Al 0.178 0.419 0.247
Zn 0.321 0.980 0.682
Zn 0.240 0.727 0.480
Zn 0.996 0.977 0.012
W 0.232 0.312 0.742
W 0.489 0.641 0.703
W 0.576 0.061 0.860
W 0.544 0.320 0.411
W 0.820 0.646 0.362
W 0.896 0.067 0.529
W 0.896 0.307 0.078
W 0.142 0.638 0.034
W 0.247 0.062 0.194
O 0.609 0.445 0.677
O 0.462 0.144 0.731
O 0.806 0.740 0.689
O 0.181 0.498 0.778
O 0.937 0.210 0.800
O 0.252 0.780 0.756
O 0.427 0.275 0.859
O 0.627 0.585 0.838
O 0.759 0.907 0.821
O 0.025 0.679 0.926
O 0.680 0.060 0.967
O 0.805 0.352 0.966
O 0.249 0.979 0.899
O 0.925 0.443 0.341
O 0.764 0.138 0.397
O 0.136 0.734 0.329
O 0.485 0.506 0.437
O 0.248 0.219 0.468
O 0.612 0.806 0.405
O 0.746 0.281 0.523
O 0.928 0.586 0.491
O 0.080 0.928 0.478
O 0.387 0.687 0.596
O 0.008 0.062 0.635
O 0.136 0.365 0.630
O 0.571 0.981 0.569
O 0.269 0.441 0.010
O 0.126 0.135 0.069
O 0.452 0.740 0.018
O 0.837 0.493 0.111
O 0.601 0.202 0.135
O 0.903 0.777 0.085
O 0.097 0.273 0.193
O 0.280 0.583 0.165
O 0.407 0.905 0.153
O 0.678 0.677 0.256
O 0.381 0.053 0.298
O 0.465 0.355 0.295
O 0.915 0.987 0.246
Al has 4 or 5 O at 1.74–2.04 Å; Zn has 4 O at 1.91–2.06 Å; W has 6 O at 1.72–2.22 Å.
Volume 11.53 Å³/atom. Energy +6.0 meV/atom.
By those neighbours, the Al polyhedra share corners with one another and form isolated groups; no two Zn share an anion; the W polyhedra share corners and edges with one another and form chains. All the bonds between cations and anions together form a three-dimensional network.

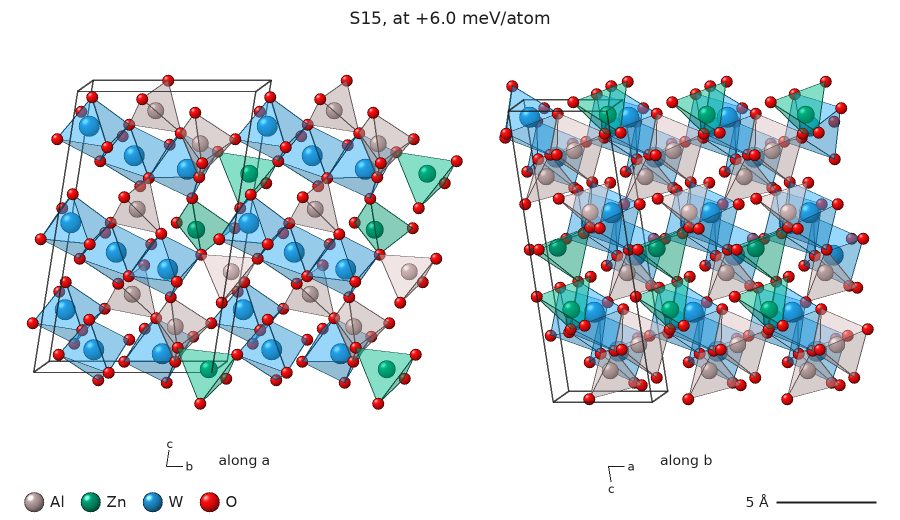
S15, at +6.0 meV/atom, seen along a (left) and along b (right), with its conventional cell outlined. Polyhedra are drawn round Al, Zn and W.

S16, with 57 atoms in the cell that was calculated:
P1; a 4.986, b 9.045, c 14.991, α 90.2, β 99.5, γ 101.0
Al 0.027 0.007 0.666
Al 0.720 0.572 0.808
Al 0.408 0.282 0.571
Al 0.730 0.579 0.474
Al 0.438 0.278 0.237
Al 0.748 0.585 0.142
Zn 0.462 0.277 0.905
Zn 0.040 0.019 0.332
Zn 0.041 0.018 0.002
W 0.227 0.685 0.990
W 0.066 0.351 0.727
W 0.577 0.927 0.809
W 0.224 0.677 0.650
W 0.099 0.360 0.393
W 0.574 0.943 0.477
W 0.236 0.692 0.324
W 0.121 0.358 0.064
W 0.583 0.941 0.142
O 0.009 0.553 0.754
O 0.190 0.863 0.717
O 0.971 0.260 0.821
O 0.341 0.503 0.985
O 0.393 0.786 0.907
O 0.261 0.215 0.006
O 0.554 0.713 0.756
O 0.459 0.412 0.804
O 0.435 0.074 0.846
O 0.799 0.322 0.994
O 0.890 0.933 0.882
O 0.888 0.631 0.920
O 0.728 0.006 0.713
O 0.026 0.557 0.426
O 0.197 0.861 0.397
O 0.047 0.262 0.493
O 0.299 0.486 0.637
O 0.398 0.783 0.572
O 0.213 0.196 0.665
O 0.581 0.729 0.427
O 0.493 0.414 0.483
O 0.449 0.094 0.525
O 0.748 0.317 0.647
O 0.894 0.946 0.554
O 0.880 0.643 0.586
O 0.708 0.024 0.385
O 0.043 0.562 0.094
O 0.195 0.856 0.062
O 0.069 0.264 0.166
O 0.333 0.502 0.317
O 0.410 0.794 0.245
O 0.260 0.220 0.334
O 0.582 0.727 0.093
O 0.518 0.417 0.154
O 0.464 0.093 0.192
O 0.776 0.318 0.318
O 0.904 0.941 0.211
O 0.897 0.647 0.256
O 0.696 0.024 0.046
Al has 4 or 5 O at 1.74–1.96 Å; Zn has 4 O at 1.90–2.00 Å; W has 6 O at 1.72–2.23 Å.
Volume 11.48 Å³/atom. Energy +6.0 meV/atom.
By those neighbours, the Al polyhedra share corners with one another and form isolated groups; the Zn polyhedra share corners with one another and form isolated groups; the W polyhedra share corners and edges with one another and form chains. All the bonds between cations and anions together form a three-dimensional network.

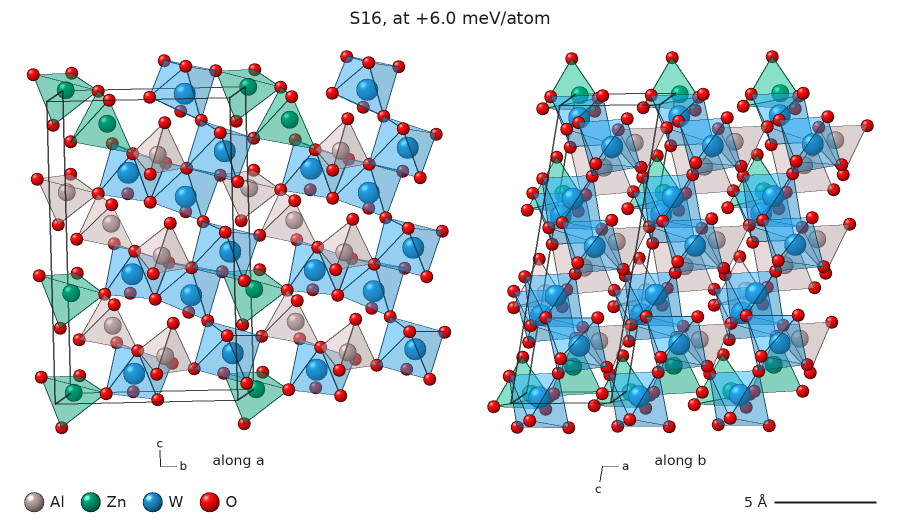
S16, at +6.0 meV/atom, seen along a (left) and along b (right), with its conventional cell outlined. Polyhedra are drawn round Al, Zn and W.

S17, with 38 atoms in the cell that was calculated:
P1; a 4.991, b 10.001, c 10.290, α 113.6, β 103.6, γ 99.3
Al 0.150 0.219 0.717
Al 0.011 0.996 0.984
Al 0.158 0.925 0.418
Al 0.141 0.421 0.414
Zn 0.155 0.718 0.716
Zn 0.034 0.501 0.979
W 0.537 0.137 0.309
W 0.747 0.920 0.642
W 0.640 0.748 0.063
W 0.545 0.644 0.315
W 0.722 0.411 0.636
W 0.642 0.252 0.058
O 0.477 0.865 0.441
O 0.342 0.669 0.147
O 0.795 0.119 0.735
O 0.811 0.211 0.492
O 0.612 0.969 0.208
O 0.027 0.392 0.776
O 0.856 0.778 0.276
O 0.092 0.020 0.585
O 0.368 0.242 0.904
O 0.443 0.307 0.672
O 0.942 0.860 0.047
O 0.233 0.057 0.347
O 0.711 0.070 0.980
O 0.451 0.352 0.434
O 0.318 0.147 0.122
O 0.717 0.597 0.730
O 0.829 0.729 0.504
O 0.605 0.470 0.209
O 0.030 0.912 0.802
O 0.833 0.277 0.269
O 0.042 0.501 0.573
O 0.347 0.737 0.921
O 0.464 0.838 0.683
O 0.955 0.360 0.060
O 0.252 0.565 0.362
O 0.689 0.567 0.980
Al has 4 or 5 O at 1.73–1.97 Å; Zn has 4 O at 1.92–2.05 Å; W has 6 O at 1.73–2.20 Å.
Volume 11.53 Å³/atom. Energy +6.0 meV/atom.
By those neighbours, the Al polyhedra share corners with one another and form isolated groups; no two Zn share an anion; the W polyhedra share corners and edges with one another and form chains. All the bonds between cations and anions together form a three-dimensional network.

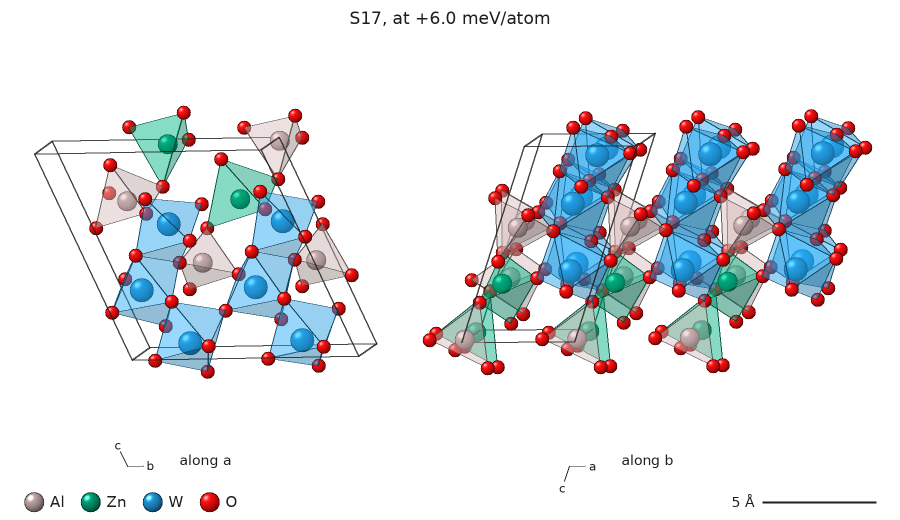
S17, at +6.0 meV/atom, seen along a (left) and along b (right), with its conventional cell outlined. Polyhedra are drawn round Al, Zn and W.

S18, with 57 atoms in the cell that was calculated:
P1; a 4.989, b 10.290, c 13.510, α 103.2, β 90.3, γ 103.5
Al 0.028 0.997 0.006
Al 0.198 0.478 0.053
Al 0.327 0.913 0.189
Al 0.536 0.805 0.384
Al 0.676 0.244 0.521
Al 0.882 0.137 0.718
Zn 0.031 0.579 0.855
Zn 0.363 0.321 0.338
Zn 0.685 0.651 0.667
W 0.450 0.227 0.907
W 0.778 0.705 0.059
W 0.800 0.233 0.169
W 0.783 0.557 0.240
W 0.129 0.035 0.393
W 0.139 0.562 0.502
W 0.118 0.883 0.574
W 0.479 0.365 0.721
W 0.495 0.904 0.836
O 0.555 0.543 0.096
O 0.559 0.367 0.222
O 0.656 0.673 0.934
O 0.685 0.351 0.850
O 0.635 0.239 0.021
O 0.772 0.518 0.731
O 0.998 0.427 0.150
O 0.051 0.587 0.000
O 0.212 0.770 0.846
O 0.250 0.459 0.779
O 0.043 0.153 0.094
O 0.211 0.328 0.958
O 0.682 0.946 0.959
O 0.895 0.871 0.426
O 0.891 0.700 0.555
O 0.049 0.002 0.261
O 0.003 0.697 0.191
O 0.963 0.563 0.354
O 0.092 0.872 0.070
O 0.331 0.757 0.481
O 0.402 0.908 0.321
O 0.531 0.084 0.173
O 0.564 0.811 0.127
O 0.391 0.493 0.434
O 0.533 0.648 0.294
O 0.973 0.270 0.288
O 0.237 0.198 0.762
O 0.234 0.038 0.905
O 0.385 0.324 0.588
O 0.344 0.017 0.517
O 0.304 0.898 0.688
O 0.442 0.187 0.405
O 0.664 0.094 0.815
O 0.749 0.236 0.652
O 0.870 0.412 0.504
O 0.909 0.138 0.454
O 0.726 0.823 0.764
O 0.876 0.981 0.626
O 0.295 0.605 0.626
Al has 4 or 5 O at 1.74–1.97 Å; Zn has 4 O at 1.91–1.99 Å; W has 6 O at 1.72–2.25 Å.
Volume 11.50 Å³/atom. Energy +6.7 meV/atom.

S19, with 38 atoms in the cell that was calculated:
P1; a 7.320, b 7.396, c 9.704, α 96.8, β 102.0, γ 118.3
Al 0.769 0.007 0.983
Al 0.217 0.294 0.986
Al 0.721 0.400 0.460
Al 0.335 0.725 0.978
Zn 0.072 0.215 0.482
Zn 0.456 0.806 0.488
W 0.327 0.015 0.740
W 0.204 0.993 0.222
W 0.520 0.529 0.748
W 0.829 0.334 0.747
W 0.707 0.688 0.229
W 0.020 0.494 0.210
O 0.917 0.190 0.861
O 0.628 0.830 0.100
O 0.800 0.247 0.097
O 0.308 0.922 0.090
O 0.224 0.089 0.874
O 0.742 0.775 0.861
O 0.993 0.969 0.329
O 0.288 0.218 0.640
O 0.691 0.484 0.626
O 0.837 0.532 0.335
O 0.249 0.799 0.326
O 0.549 0.054 0.640
O 0.059 0.586 0.837
O 0.478 0.917 0.875
O 0.350 0.493 0.877
O 0.193 0.525 0.085
O 0.067 0.102 0.092
O 0.488 0.433 0.125
O 0.874 0.294 0.555
O 0.396 0.609 0.614
O 0.129 0.407 0.349
O 0.622 0.737 0.381
O 0.112 0.787 0.621
O 0.445 0.218 0.350
O 0.921 0.685 0.128
O 0.639 0.350 0.843
Al has 4 or 6 O at 1.75–1.99 Å; Zn has 4 O at 1.92–2.02 Å; W has 5 or 6 O at 1.71–2.14 Å, not counting any longer bonds.
Volume 11.53 Å³/atom. Energy +6.7 meV/atom.

S202, with 38 atoms in the cell that was calculated:
P1; a 5.501, b 9.697, c 11.978, α 107.5, β 90.0, γ 90.0
Al 0.591 0.411 0.012
Al 0.123 0.763 0.470
Al 0.147 0.911 0.012
Al 0.616 0.263 0.469
Zn 0.066 0.559 0.934
Zn 0.672 0.059 0.934
W 0.121 0.487 0.615
W 0.627 0.538 0.323
W 0.131 0.268 0.025
W 0.618 0.987 0.615
W 0.110 0.038 0.323
W 0.607 0.768 0.025
O 0.099 0.537 0.769
O 0.614 0.382 0.370
O 0.874 0.818 0.953
O 0.074 0.335 0.172
O 0.612 0.490 0.167
O 0.121 0.644 0.569
O 0.873 0.375 0.553
O 0.840 0.135 0.372
O 0.864 0.318 0.953
O 0.706 0.572 0.976
O 0.271 0.727 0.018
O 0.867 0.875 0.554
O 0.897 0.635 0.373
O 0.639 0.038 0.769
O 0.122 0.882 0.370
O 0.281 0.424 0.974
O 0.664 0.834 0.172
O 0.127 0.990 0.167
O 0.620 0.144 0.569
O 0.346 0.889 0.568
O 0.380 0.651 0.384
O 0.457 0.924 0.974
O 0.467 0.227 0.018
O 0.032 0.072 0.976
O 0.393 0.388 0.569
O 0.357 0.151 0.384
Al has 5 or 6 O at 1.78–1.93 Å; Zn has 4 O at 1.93–2.04 Å; W has 4 or 5 O at 1.71–1.98 Å, not counting any longer bonds.
Volume 16.04 Å³/atom. Energy +25.2 meV/atom.
By those neighbours, no two Al share an anion; no two Zn share an anion; no two W share an anion. All the bonds between cations and anions together form a three-dimensional network.

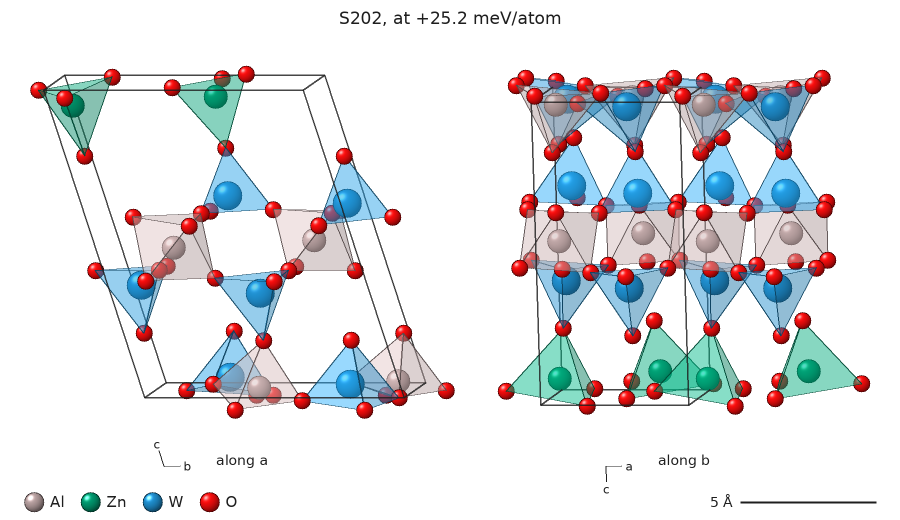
S202, at +25.2 meV/atom, seen along a (left) and along b (right), with its conventional cell outlined. Polyhedra are drawn round Al, Zn and W.

S212, with 38 atoms in the cell that was calculated:
P1; a 5.471, b 9.536, c 11.843, α 106.8, β 91.3, γ 90.8
Al 0.574 0.501 0.037
Al 0.127 0.764 0.505
Al 0.145 0.968 0.024
Al 0.639 0.250 0.454
Zn 0.119 0.537 0.922
Zn 0.599 0.103 0.957
W 0.157 0.464 0.612
W 0.612 0.547 0.341
W 0.063 0.291 0.072
W 0.643 0.000 0.636
W 0.118 0.013 0.322
W 0.637 0.735 0.914
O 0.133 0.449 0.757
O 0.614 0.364 0.347
O 0.595 0.652 0.766
O 0.073 0.380 0.220
O 0.598 0.559 0.193
O 0.135 0.648 0.608
O 0.914 0.359 0.526
O 0.845 0.112 0.353
O 0.772 0.340 0.013
O 0.807 0.589 0.973
O 0.401 0.647 0.996
O 0.906 0.892 0.598
O 0.869 0.646 0.417
O 0.635 0.079 0.791
O 0.118 0.873 0.392
O 0.279 0.395 0.003
O 0.931 0.832 0.932
O 0.149 0.934 0.166
O 0.652 0.139 0.564
O 0.382 0.887 0.586
O 0.354 0.636 0.412
O 0.427 0.893 0.948
O 0.315 0.147 0.051
O 0.897 0.101 0.045
O 0.432 0.383 0.552
O 0.367 0.133 0.378
Al has 5 or 6 O at 1.77–1.92 Å; Zn has 4 O at 1.86–2.17 Å; W has 4 or 5 O at 1.71–1.97 Å, not counting any longer bonds.
Volume 15.56 Å³/atom. Energy +26.3 meV/atom.
By those neighbours, no two Al share an anion; no two Zn share an anion; no two W share an anion. All the bonds between cations and anions together form a three-dimensional network.

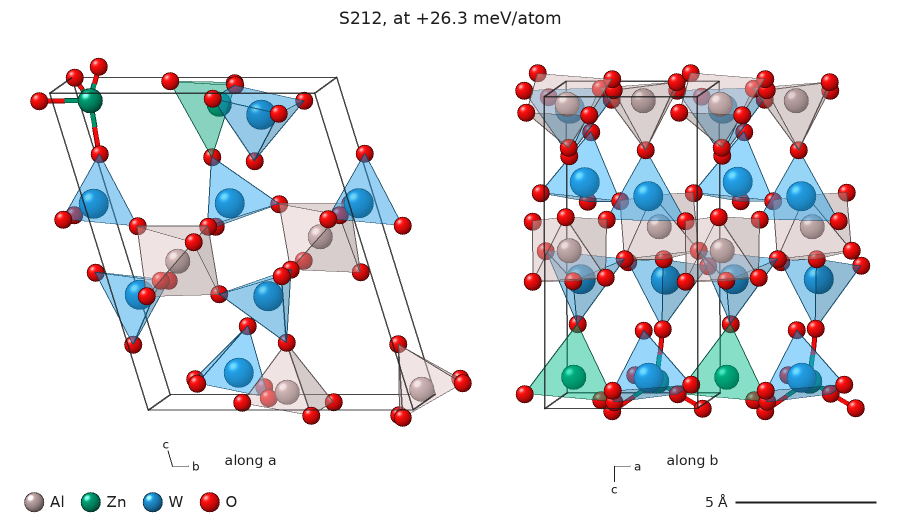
S212, at +26.3 meV/atom, seen along a (left) and along b (right), with its conventional cell outlined. Polyhedra are drawn round Al, Zn and W where four to nine neighbours enclose it.

S243, with 38 atoms in the cell that was calculated:
P1; a 5.477, b 9.699, c 12.041, α 107.0, β 91.7, γ 90.5
Al 0.545 0.467 0.017
Al 0.134 0.752 0.465
Al 0.135 0.968 0.018
Al 0.644 0.253 0.468
Zn 0.099 0.599 0.929
Zn 0.594 0.088 0.927
W 0.162 0.477 0.613
W 0.627 0.528 0.321
W 0.042 0.272 0.027
W 0.643 0.974 0.611
W 0.125 0.030 0.322
W 0.643 0.773 0.029
O 0.156 0.530 0.766
O 0.620 0.372 0.369
O 0.943 0.807 0.964
O 0.061 0.358 0.173
O 0.579 0.481 0.168
O 0.152 0.633 0.565
O 0.909 0.363 0.551
O 0.858 0.130 0.366
O 0.742 0.308 0.966
O 0.780 0.576 0.981
O 0.382 0.640 0.032
O 0.884 0.858 0.553
O 0.903 0.625 0.368
O 0.658 0.019 0.765
O 0.123 0.872 0.367
O 0.254 0.375 0.964
O 0.691 0.856 0.174
O 0.173 0.987 0.170
O 0.663 0.133 0.568
O 0.362 0.883 0.561
O 0.390 0.643 0.384
O 0.429 0.874 0.966
O 0.287 0.124 0.992
O 0.879 0.087 0.022
O 0.433 0.380 0.569
O 0.373 0.140 0.393
Al has 5 or 6 O at 1.78–1.90 Å; Zn has 4 O at 1.87–2.19 Å; W has 4 or 5 O at 1.71–1.98 Å, not counting any longer bonds.
Volume 16.09 Å³/atom. Energy +28.3 meV/atom.
By those neighbours, no two Al share an anion; no two Zn share an anion; no two W share an anion. All the bonds between cations and anions together form a three-dimensional network.

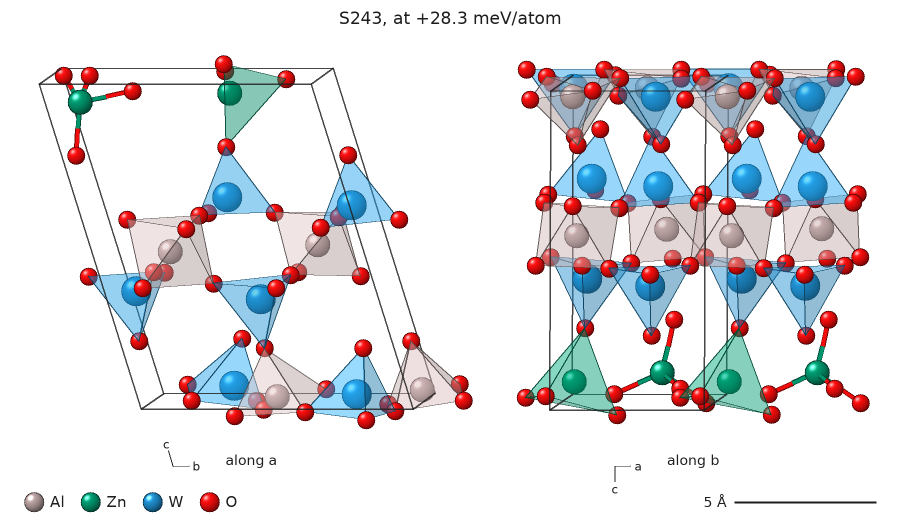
S243, at +28.3 meV/atom, seen along a (left) and along b (right), with its conventional cell outlined. Polyhedra are drawn round Al, Zn and W where four to nine neighbours enclose it.

The lowest state's formation energy from the elements is -2.429 eV per atom. It lies at +63.7 meV/atom against the lowest mixture of the competing phases that were tried. At 0 K in this potential, Al2ZnW3O13 is unstable against decomposition into WO3 and Al2ZnO4. In this potential, at 100, 200, 300, 450, 600, 750 and 900 K Al2ZnW3O13 is unstable, and would split into Al2ZnO4 and WO3.
